# The electronic structure of Cs5NaSb2O8, state by state (part 2 of 2)

The nominal charges in Cs5NaSb2O8 are Cs +1, Na +1, Sb +5 and O -2. A search with a learned interatomic potential found its low states, of which a few were chosen to stand for the rest. The states were relaxed in DFT (VASP 6.6.1, r²SCAN+rVV10, PAW, a cutoff of 600 eV, no spin-orbit coupling and no U), keeping their symmetry. They were picked by the potential's energies, as the lowest states of the close polymorphs and of some unlike ones, with samples of the orderings, so some low states are left out. The relaxations used a coarser k-mesh than the final energies and bands. A structure is given by its space group, its conventional cell in Å and degrees, and one atom of each site, with its Wyckoff position and fractional coordinates. Wave vectors and meshes refer to the primitive cell that was calculated, which isn't always the one printed. An atom's neighbours are those within 1.2 times the distance of its nearest, with each distance scaled by the two atoms' covalent radii, and any within the sum of those radii.

F2-1, an ordered state, has 64 atoms in the cell that was calculated.
Its relaxation, from the learned potential's structure, with the volume in Å³/atom, the pressure in GPa, the largest force in eV/Å and the energy in meV/atom above the last step's:
22.574 +0.75 0.419 +1.11
23.029 +0.11 0.414 +1.71
22.641 +0.05 0.039 -0.02
22.659 +0.01 0.037 0.00
Relaxed:
P-1; a 10.633, b 10.986, c 14.468, α 106.0, β 104.9, γ 106.6
Cs 2i 0.703 0.701 0.133
Cs 2i 0.335 0.829 0.384
Cs 2i 0.465 0.674 0.869
Cs 2i 0.802 0.606 0.647
Cs 2i 0.179 0.675 0.626
Cs 2i 0.547 0.058 0.878
Cs 2i 0.933 0.441 0.120
Cs 2i 0.079 0.887 0.143
Cs 2i 0.764 0.965 0.395
Cs 2i 0.419 0.401 0.614
Na 2i 0.914 0.927 0.621
Na 2i 0.207 0.215 0.114
Sb 2i 0.555 0.814 0.631
Sb 2i 0.668 0.397 0.861
Sb 2i 0.835 0.075 0.121
Sb 2i 0.954 0.691 0.377
O 2i 0.498 0.258 0.759
O 2i 0.705 0.552 0.823
O 2i 0.812 0.328 0.866
O 2i 0.916 0.396 0.610
O 2i 0.984 0.157 0.660
O 2i 0.218 0.443 0.725
O 2i 0.435 0.630 0.549
O 2i 0.642 0.432 0.988
O 2i 0.926 0.750 0.504
O 2i 0.707 0.164 0.124
O 2i 0.981 0.174 0.087
O 2i 0.911 0.070 0.252
O 2i 0.443 0.919 0.641
O 2i 0.666 0.839 0.765
O 2i 0.678 0.877 0.564
O 2i 0.259 0.106 0.978
Cs has 4 to 8 O at 2.85–3.70 Å (uncounted ones from 3.45); Na has 4 O at 2.22–2.29 Å; Sb has 4 O at 1.88–1.89 Å.
By those neighbours, the Cs polyhedra share corners, edges and faces with one another and form a three-dimensional network; no two Na share an anion; no two Sb share an anion. All the bonds between cations and anions together form a three-dimensional network.

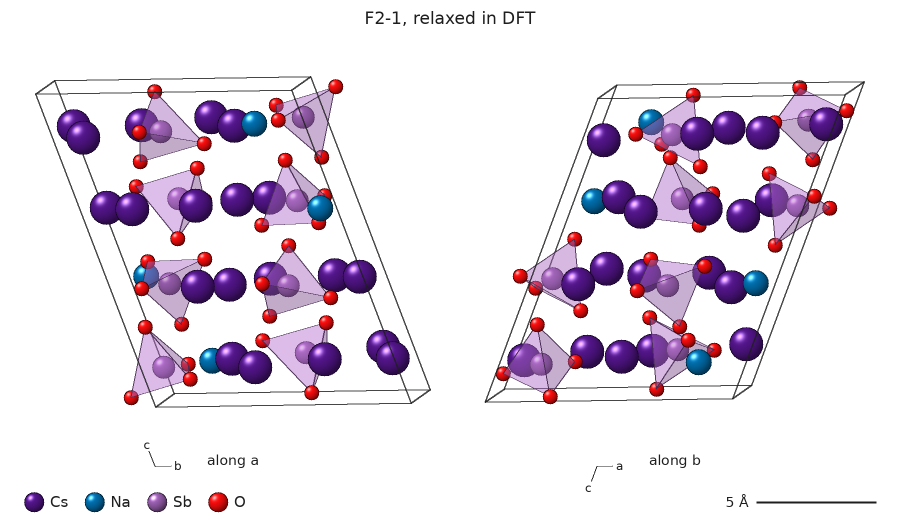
F2-1, relaxed in DFT, seen along a (left) and along b (right), with its conventional cell outlined. Polyhedra are drawn round Sb, and the bonds of Cs and Na are left out.

Volume 22.66 Å³/atom. Energy +6.2 meV/atom above DFT's lowest, where the learned potential had +5.1 above its own lowest of these.
On the final k-mesh, 3×3×2, the largest force is 0.037 eV/Å.
The gap is 3.54 eV, and direct to within 0.005 eV.
The valence top lies at k = (0.333, 0.000, 0.500) in the calculated cell's axes, and is 92% O p and 4% Cs p. Its inverse masses along x, y and z are 0.01, 0.24 and 0.05 per electron mass.
The conduction bottom lies at k = (0.000, 0.000, 0.000) in the calculated cell's axes, and is 33% O p, 27% Cs s, 15% Sb s, 13% O s and 8% Sb f. Its inverse masses along x, y and z are 2.18, 2.21 and 2.17 per electron mass.
The relaxation and the bands in r²SCAN+rVV10 took 11058 s on 30 CPU cores (Intel(R) Xeon(R) Processor), not counting earlier runs of it.
In our DFT code, on that code's own k-mesh, r²SCAN without rVV10 gives a gap of 3.60 eV and the hybrid with 34.3% exact exchange 6.55 eV. That share is 1/ε∞, with ε∞ = 2.92 from r²SCAN's linear response for F1-4, since this one's own ε∞ wasn't calculated. Adding the shift gives 6.49 eV.
The density of states per eV and atom, smeared by 0.1 eV, against the energy in eV from the valence top. An orbital's share counts only what lies in the atoms' spheres. Energies with no states are left out. Columns: total, O s, O p, Sb s, Sb p, Sb d, Cs p, Cs d.
-7.6: 0.01 0.00 0.00 0.00 0.00 0.00 0.01 0.00
-7.4: 0.42 0.00 0.01 0.01 0.00 0.00 0.30 0.00
-7.2: 1.27 0.01 0.05 0.04 0.00 0.00 0.92 0.00
-7.0: 1.41 0.01 0.05 0.03 0.00 0.00 1.05 0.00
-6.8: 1.13 0.01 0.03 0.02 0.00 0.00 0.88 0.00
-6.6: 1.45 0.01 0.03 0.02 0.00 0.00 1.17 0.00
-6.4: 1.62 0.01 0.03 0.02 0.00 0.00 1.33 0.00
-6.2: 1.37 0.02 0.04 0.03 0.00 0.00 1.11 0.00
-6.0: 0.88 0.03 0.05 0.05 0.00 0.00 0.64 0.00
-5.8: 0.71 0.06 0.11 0.13 0.00 0.00 0.29 0.00
-5.6: 0.35 0.03 0.06 0.07 0.00 0.00 0.13 0.00
-5.4: 0.01 0.00 0.00 0.00 0.00 0.00 0.00 0.00
-3.2: 0.03 0.00 0.01 0.00 0.01 0.00 0.00 0.00
-3.0: 0.37 0.01 0.19 0.00 0.07 0.00 0.01 0.00
-2.8: 1.17 0.03 0.61 0.00 0.21 0.00 0.03 0.01
-2.6: 1.57 0.04 0.80 0.00 0.28 0.00 0.07 0.01
-2.4: 0.60 0.01 0.30 0.00 0.11 0.00 0.04 0.00
-2.2: 0.02 0.00 0.01 0.00 0.00 0.00 0.00 0.00
-1.2: 0.05 0.00 0.03 0.00 0.00 0.00 0.00 0.00
-1.0: 0.81 0.00 0.50 0.00 0.00 0.03 0.02 0.01
-0.8: 1.72 0.00 1.09 0.00 0.00 0.07 0.04 0.01
-0.6: 1.88 0.00 1.23 0.00 0.00 0.08 0.06 0.02
-0.4: 2.39 0.00 1.61 0.00 0.00 0.07 0.07 0.02
-0.2: 2.28 0.00 1.58 0.00 0.00 0.02 0.05 0.01
0.0: 0.84 0.00 0.59 0.00 0.00 0.00 0.02 0.00
0.2: 0.03 0.00 0.02 0.00 0.00 0.00 0.00 0.00
3.6: 0.01 0.00 0.00 0.00 0.00 0.00 0.00 0.00
3.8: 0.03 0.00 0.01 0.00 0.00 0.00 0.00 0.00
4.0: 0.07 0.00 0.02 0.01 0.00 0.00 0.00 0.00
4.2: 0.07 0.00 0.02 0.01 0.00 0.00 0.00 0.00
4.4: 0.19 0.01 0.06 0.02 0.00 0.00 0.01 0.00
4.6: 0.51 0.03 0.17 0.07 0.00 0.00 0.01 0.02
4.8: 0.35 0.02 0.12 0.05 0.00 0.00 0.01 0.01
5.0: 0.02 0.00 0.01 0.00 0.00 0.00 0.00 0.00
5.6: 0.12 0.00 0.01 0.00 0.00 0.00 0.00 0.02
5.8: 0.35 0.00 0.03 0.00 0.01 0.00 0.01 0.07
6.0: 0.51 0.01 0.04 0.00 0.01 0.01 0.01 0.12
6.2: 0.54 0.01 0.04 0.00 0.01 0.01 0.01 0.13
6.4: 0.62 0.01 0.05 0.00 0.01 0.01 0.01 0.14
6.6: 0.67 0.01 0.06 0.01 0.02 0.01 0.01 0.15
6.8: 0.72 0.01 0.06 0.01 0.02 0.01 0.02 0.16
7.0: 0.75 0.01 0.06 0.01 0.02 0.01 0.02 0.18
7.2: 0.80 0.01 0.07 0.01 0.03 0.01 0.02 0.19
7.4: 0.76 0.01 0.07 0.01 0.03 0.01 0.02 0.19
7.6: 0.70 0.01 0.06 0.01 0.03 0.01 0.02 0.17
7.8: 0.65 0.01 0.06 0.01 0.03 0.01 0.02 0.16
8.0: 0.60 0.01 0.06 0.01 0.03 0.01 0.02 0.15
8.2: 0.58 0.01 0.06 0.01 0.03 0.01 0.02 0.14
8.4: 0.52 0.01 0.05 0.01 0.02 0.01 0.02 0.13

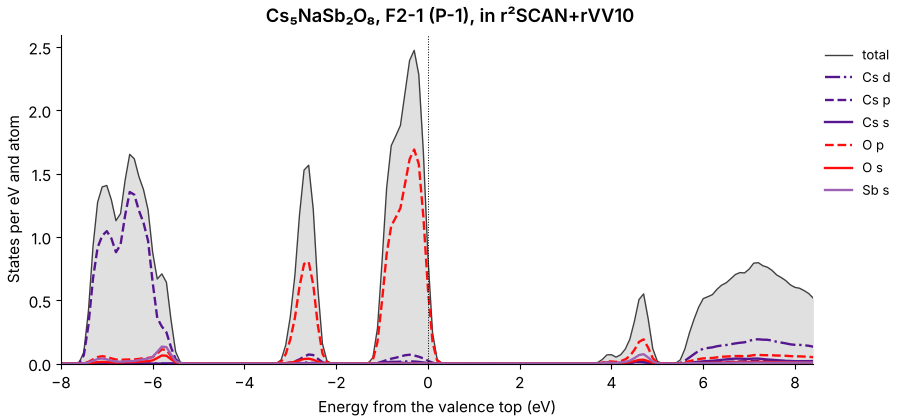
Density of states of F2-1, smeared by 0.1 eV. The gap on the k-mesh is 3.54 eV. The valence top has most weight on O p, and the conduction bottom on O p. No bands along a path were calculated for this cell of 64 atoms.

F2-2, an ordered state of polymorph F2-1, has 64 atoms in the cell that was calculated.
Its relaxation, from the learned potential's structure, with the volume in Å³/atom, the pressure in GPa, the largest force in eV/Å and the energy in meV/atom above the last step's:
22.627 +0.80 0.447 +3.67
23.082 +0.16 0.441 +4.32
22.661 +0.12 0.093 +1.87
22.682 -0.16 0.237 +1.64
22.689 -0.07 0.159 +1.25
22.681 -0.04 0.144 +1.11
22.658 -0.10 0.234 +0.87
22.603 -0.12 0.302 +0.95
22.635 -0.01 0.222 +0.67
22.627 -0.07 0.226 +0.54
22.612 -0.07 0.433 +0.52
22.600 +0.16 0.373 +0.80
22.627 0.00 0.209 +0.31
22.642 -0.01 0.705 +0.69
22.632 +0.05 0.322 +0.45
22.617 +0.01 0.337 +0.22
22.636 0.00 0.105 +0.13
22.636 -0.01 0.100 +0.13
22.186 +0.66 0.101 +1.03
22.632 -0.02 0.052 +0.08
22.635 +0.01 0.035 0.00
Relaxed:
P1; a 10.754, b 10.812, c 14.449, α 106.1, β 104.2, γ 106.5
Cs 0.454 0.732 0.616
Cs 0.314 0.112 0.369
Cs 0.705 0.690 0.867
Cs 0.773 0.352 0.155
Cs 0.936 0.701 0.131
Cs 0.180 0.465 0.126
Cs 0.309 0.582 0.875
Cs 0.545 0.124 0.633
Cs 0.567 0.853 0.380
Cs 0.478 0.461 0.345
Cs 0.941 0.232 0.625
Cs 0.172 0.138 0.882
Cs 0.292 0.876 0.107
Cs 0.557 0.334 0.895
Cs 0.684 0.960 0.120
Cs 0.796 0.081 0.885
Cs 0.694 0.479 0.605
Cs 0.078 0.675 0.618
Cs 0.070 0.348 0.374
Cs 0.959 0.937 0.393
Na 0.031 0.797 0.874
Na 0.219 0.016 0.626
Na 0.822 0.598 0.381
Na 0.429 0.215 0.119
Sb 0.053 0.091 0.125
Sb 0.413 0.951 0.869
Sb 0.838 0.862 0.632
Sb 0.197 0.723 0.375
Sb 0.553 0.596 0.128
Sb 0.936 0.441 0.889
Sb 0.314 0.372 0.611
Sb 0.698 0.217 0.372
O 0.238 0.836 0.860
O 0.498 0.102 0.997
O 0.385 0.023 0.763
O 0.693 0.642 0.255
O 0.440 0.405 0.078
O 0.632 0.635 0.032
O 0.949 0.205 0.123
O 0.528 0.849 0.857
O 0.195 0.469 0.630
O 0.302 0.609 0.377
O 0.007 0.614 0.330
O 0.254 0.853 0.510
O 0.231 0.809 0.282
O 0.865 0.790 0.737
O 0.012 0.977 0.641
O 0.753 0.712 0.503
O 0.861 0.399 0.986
O 0.037 0.635 0.943
O 0.791 0.383 0.763
O 0.019 0.004 0.217
O 0.997 0.960 0.990
O 0.244 0.199 0.170
O 0.446 0.706 0.147
O 0.056 0.345 0.870
O 0.723 0.964 0.643
O 0.805 0.107 0.354
O 0.618 0.178 0.468
O 0.810 0.408 0.423
O 0.558 0.171 0.245
O 0.459 0.430 0.737
O 0.390 0.415 0.514
O 0.213 0.178 0.557
Cs has 4 to 8 O at 2.85–3.65 Å (uncounted ones from 3.49); Na has 4 O at 2.22–2.28 Å; Sb has 4 O at 1.88–1.89 Å.
By those neighbours, the Cs polyhedra share corners, edges and faces with one another and form a three-dimensional network; no two Na share an anion; no two Sb share an anion. All the bonds between cations and anions together form a three-dimensional network.

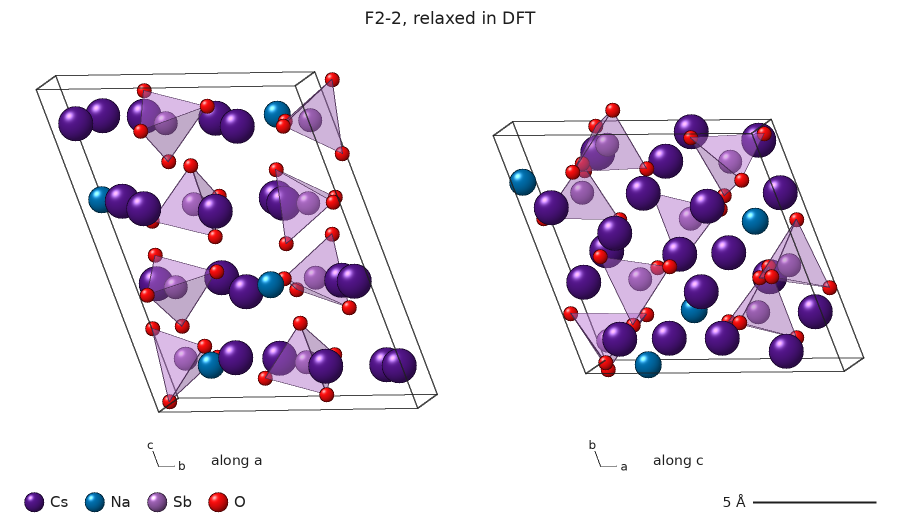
F2-2, relaxed in DFT, seen along a (left) and along c (right), with its conventional cell outlined. Polyhedra are drawn round Sb, and the bonds of Cs and Na are left out.

Volume 22.64 Å³/atom. Energy +6.6 meV/atom above DFT's lowest, where the learned potential had +7.9 above its own lowest of these.
On the final k-mesh, 3×3×2, the largest force is 0.035 eV/Å.
The gap is 3.52 eV, and direct to within 0.005 eV.
The valence top lies at k = (-0.333, 0.333, 0.500) in the calculated cell's axes, and is 92% O p and 4% Cs p. Its inverse masses along x, y and z are 0.01, 0.03 and 0.08 per electron mass.
The conduction bottom lies at k = (0.000, 0.000, 0.000) in the calculated cell's axes, and is 33% O p, 27% Cs s, 15% Sb s, 14% O s and 8% Sb f. Its inverse masses along x, y and z are 2.21, 2.18 and 2.19 per electron mass.
The relaxation and the bands in r²SCAN+rVV10 took 6074 s on 60 CPU cores (AMD EPYC), not counting earlier runs of it.
In our DFT code, on that code's own k-mesh, r²SCAN without rVV10 gives a gap of 3.59 eV and the hybrid with 34.3% exact exchange 6.53 eV. That share is 1/ε∞, with ε∞ = 2.92 from r²SCAN's linear response for F1-4, since this one's own ε∞ wasn't calculated. Adding the shift gives 6.47 eV.
The density of states per eV and atom, smeared by 0.1 eV, against the energy in eV from the valence top. An orbital's share counts only what lies in the atoms' spheres. Energies with no states are left out. Columns: total, O s, O p, Sb s, Sb p, Sb d, Cs p, Cs d.
-7.6: 0.04 0.00 0.00 0.00 0.00 0.00 0.03 0.00
-7.4: 0.58 0.00 0.02 0.01 0.00 0.00 0.42 0.00
-7.2: 1.37 0.01 0.06 0.04 0.00 0.00 0.99 0.00
-7.0: 1.29 0.01 0.04 0.03 0.00 0.00 0.98 0.00
-6.8: 1.09 0.01 0.03 0.02 0.00 0.00 0.85 0.00
-6.6: 1.66 0.01 0.03 0.02 0.00 0.00 1.35 0.00
-6.4: 1.57 0.01 0.04 0.03 0.00 0.00 1.28 0.00
-6.2: 1.16 0.02 0.04 0.04 0.00 0.00 0.92 0.00
-6.0: 0.92 0.03 0.06 0.06 0.00 0.00 0.65 0.00
-5.8: 0.61 0.05 0.10 0.12 0.00 0.00 0.25 0.00
-5.6: 0.33 0.03 0.06 0.07 0.00 0.00 0.12 0.00
-5.4: 0.02 0.00 0.00 0.00 0.00 0.00 0.01 0.00
-3.2: 0.07 0.00 0.04 0.00 0.01 0.00 0.00 0.00
-3.0: 0.47 0.01 0.25 0.00 0.08 0.00 0.01 0.00
-2.8: 1.20 0.03 0.62 0.00 0.22 0.00 0.04 0.01
-2.6: 1.48 0.04 0.76 0.00 0.26 0.00 0.07 0.01
-2.4: 0.51 0.01 0.26 0.00 0.09 0.00 0.03 0.00
-2.2: 0.01 0.00 0.01 0.00 0.00 0.00 0.00 0.00
-1.2: 0.09 0.00 0.06 0.00 0.00 0.00 0.00 0.00
-1.0: 0.98 0.00 0.61 0.00 0.00 0.04 0.02 0.01
-0.8: 1.77 0.00 1.12 0.00 0.00 0.07 0.04 0.01
-0.6: 1.87 0.00 1.23 0.00 0.00 0.07 0.05 0.02
-0.4: 2.51 0.00 1.70 0.00 0.00 0.07 0.07 0.02
-0.2: 2.07 0.00 1.43 0.00 0.00 0.02 0.05 0.01
0.0: 0.67 0.00 0.47 0.00 0.00 0.00 0.02 0.00
0.2: 0.03 0.00 0.02 0.00 0.00 0.00 0.00 0.00
3.6: 0.01 0.00 0.00 0.00 0.00 0.00 0.00 0.00
3.8: 0.04 0.00 0.01 0.00 0.00 0.00 0.00 0.00
4.0: 0.07 0.00 0.02 0.01 0.00 0.00 0.00 0.00
4.2: 0.07 0.00 0.02 0.01 0.00 0.00 0.00 0.00
4.4: 0.20 0.01 0.06 0.02 0.00 0.00 0.01 0.00
4.6: 0.51 0.03 0.17 0.07 0.00 0.00 0.01 0.02
4.8: 0.34 0.02 0.12 0.05 0.00 0.00 0.01 0.01
5.0: 0.02 0.00 0.01 0.00 0.00 0.00 0.00 0.00
5.4: 0.01 0.00 0.00 0.00 0.00 0.00 0.00 0.00
5.6: 0.13 0.00 0.01 0.00 0.00 0.00 0.00 0.03
5.8: 0.35 0.00 0.03 0.00 0.01 0.00 0.01 0.08
6.0: 0.56 0.01 0.04 0.00 0.01 0.01 0.01 0.13
6.2: 0.62 0.01 0.05 0.00 0.01 0.01 0.01 0.14
6.4: 0.59 0.01 0.05 0.00 0.01 0.01 0.01 0.14
6.6: 0.65 0.01 0.06 0.01 0.02 0.01 0.01 0.15
6.8: 0.65 0.01 0.06 0.01 0.02 0.01 0.02 0.15
7.0: 0.75 0.01 0.07 0.01 0.02 0.01 0.02 0.18
7.2: 0.84 0.01 0.07 0.01 0.03 0.01 0.02 0.20
7.4: 0.78 0.01 0.07 0.01 0.03 0.01 0.02 0.20
7.6: 0.66 0.01 0.06 0.01 0.03 0.01 0.02 0.16
7.8: 0.62 0.01 0.06 0.01 0.03 0.01 0.02 0.15
8.0: 0.60 0.01 0.06 0.01 0.03 0.01 0.02 0.15
8.2: 0.57 0.01 0.06 0.01 0.03 0.01 0.02 0.14
8.4: 0.47 0.01 0.04 0.01 0.02 0.01 0.01 0.12

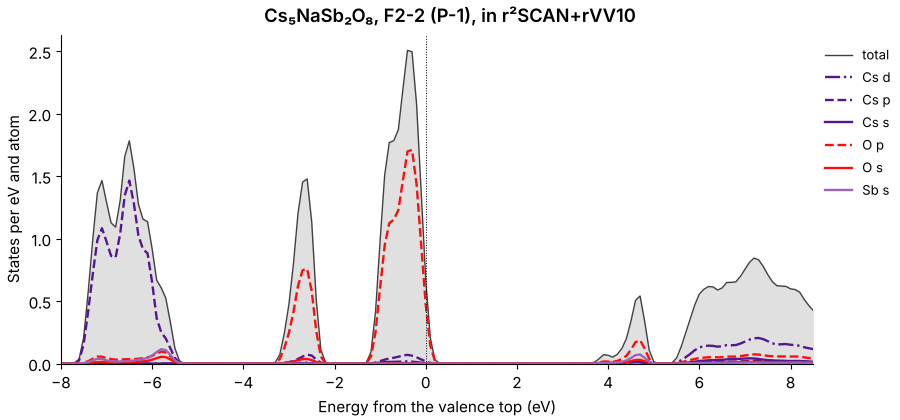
Density of states of F2-2, smeared by 0.1 eV. The gap on the k-mesh is 3.52 eV. The valence top has most weight on O p, and the conduction bottom on O p. No bands along a path were calculated for this cell of 64 atoms.

F2-3, an ordered state, has 64 atoms in the cell that was calculated.
Its relaxation, from the learned potential's structure, with the volume in Å³/atom, the pressure in GPa, the largest force in eV/Å and the energy in meV/atom above the last step's:
22.648 +0.74 0.378 +1.35
23.104 +0.10 0.376 +1.94
22.707 +0.02 0.071 +0.15
22.731 -0.12 0.127 +0.17
22.731 -0.04 0.040 0.00
Relaxed:
P1; a 10.764, b 10.787, c 14.459, α 106.7, β 103.7, γ 105.7
Cs 0.102 0.824 0.374
Cs 0.828 0.853 0.152
Cs 0.217 0.625 0.902
Cs 0.582 0.812 0.896
Cs 0.959 0.192 0.100
Cs 0.347 0.063 0.876
Cs 0.729 0.442 0.128
Cs 0.353 0.564 0.372
Cs 0.521 0.930 0.364
Cs 0.456 0.188 0.620
Cs 0.990 0.025 0.615
Cs 0.617 0.333 0.391
Cs 0.198 0.394 0.620
Cs 0.327 0.346 0.112
Cs 0.737 0.153 0.846
Cs 0.832 0.564 0.887
Cs 0.222 0.946 0.118
Cs 0.991 0.409 0.373
Cs 0.956 0.659 0.617
Cs 0.586 0.599 0.642
Na 0.644 0.897 0.612
Na 0.084 0.291 0.878
Na 0.485 0.692 0.127
Na 0.873 0.095 0.386
Sb 0.967 0.920 0.867
Sb 0.092 0.571 0.120
Sb 0.247 0.194 0.374
Sb 0.329 0.823 0.609
Sb 0.479 0.441 0.891
Sb 0.598 0.078 0.133
Sb 0.724 0.700 0.374
Sb 0.830 0.290 0.631
O 0.008 0.419 0.992
O 0.276 0.663 0.137
O 0.075 0.505 0.225
O 0.463 0.502 0.781
O 0.305 0.360 0.899
O 0.585 0.598 0.014
O 0.073 0.806 0.852
O 0.995 0.694 0.122
O 0.831 0.588 0.373
O 0.222 0.933 0.639
O 0.217 0.634 0.567
O 0.394 0.850 0.504
O 0.493 0.882 0.720
O 0.198 0.231 0.254
O 0.379 0.359 0.481
O 0.096 0.135 0.417
O 0.492 0.887 0.088
O 0.657 0.112 0.026
O 0.753 0.127 0.250
O 0.840 0.886 0.738
O 0.876 0.883 0.958
O 0.084 0.109 0.926
O 0.571 0.315 0.875
O 0.493 0.188 0.163
O 0.328 0.059 0.355
O 0.741 0.419 0.651
O 0.712 0.113 0.612
O 0.876 0.280 0.511
O 0.993 0.345 0.743
O 0.567 0.616 0.254
O 0.826 0.876 0.379
O 0.670 0.723 0.491
Cs has 3 to 8 O at 2.79–3.70 Å (uncounted ones from 3.43); Na has 4 or 5 O at 2.21–2.60 Å; Sb has 4 O at 1.88–1.90 Å.
By those neighbours, the Cs polyhedra share corners, edges and faces with one another and form a three-dimensional network; no two Na share an anion; no two Sb share an anion. All the bonds between cations and anions together form a three-dimensional network.

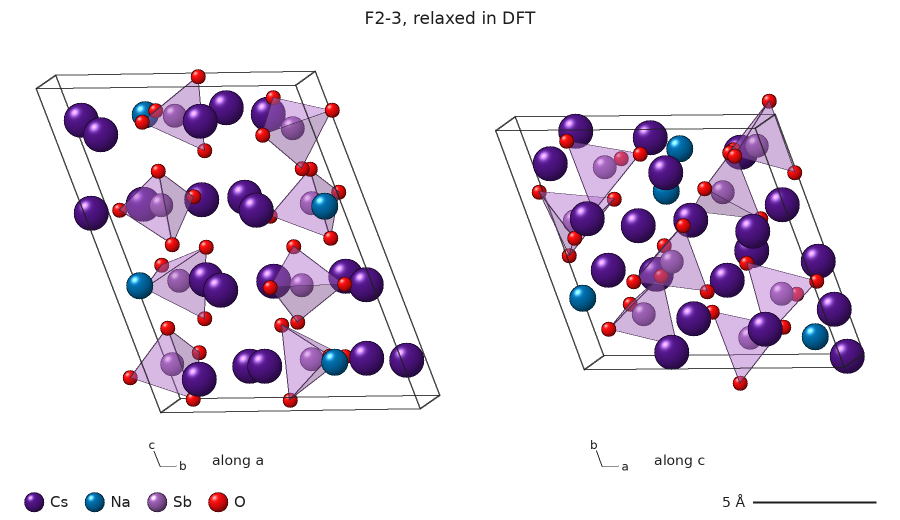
F2-3, relaxed in DFT, seen along a (left) and along c (right), with its conventional cell outlined. Polyhedra are drawn round Sb, and the bonds of Cs and Na are left out.

Volume 22.73 Å³/atom. Energy +9.7 meV/atom above DFT's lowest, where the learned potential had +8.8 above its own lowest of these.
On the final k-mesh, 3×3×2, the largest force is 0.039 eV/Å.
The gap is 3.54 eV, and direct.
The valence top lies at k = (0.000, 0.000, 0.000) in the calculated cell's axes, and is 91% O p and 5% Cs p. Its inverse masses along x, y and z are 0.07, -0.01 and 0.04 per electron mass.
The conduction bottom lies at k = (0.000, 0.000, 0.000) in the calculated cell's axes, and is 33% O p, 28% Cs s, 15% Sb s, 13% O s and 8% Sb f. Its inverse masses along x, y and z are 2.19, 2.21 and 2.14 per electron mass.
The relaxation and the bands in r²SCAN+rVV10 took 10131 s on 60 CPU cores (Intel(R) Xeon(R) Processor).
In our DFT code, on that code's own k-mesh, r²SCAN without rVV10 gives a gap of 3.61 eV and the hybrid with 34.3% exact exchange 6.54 eV. That share is 1/ε∞, with ε∞ = 2.92 from r²SCAN's linear response for F1-4, since this one's own ε∞ wasn't calculated. Adding the shift gives 6.48 eV.
The density of states per eV and atom, smeared by 0.1 eV, against the energy in eV from the valence top. An orbital's share counts only what lies in the atoms' spheres. Energies with no states are left out. Columns: total, O p, Sb s, Sb p, Sb d, Cs p, Cs d.
-7.6: 0.04 0.00 0.00 0.00 0.00 0.03 0.00
-7.4: 0.47 0.02 0.01 0.00 0.00 0.34 0.00
-7.2: 1.20 0.05 0.03 0.00 0.00 0.86 0.00
-7.0: 1.28 0.05 0.03 0.00 0.00 0.95 0.00
-6.8: 1.28 0.04 0.02 0.00 0.00 0.99 0.00
-6.6: 1.44 0.03 0.02 0.00 0.00 1.16 0.00
-6.4: 1.59 0.04 0.03 0.00 0.00 1.30 0.00
-6.2: 1.31 0.04 0.03 0.00 0.00 1.06 0.00
-6.0: 0.88 0.05 0.05 0.00 0.00 0.64 0.00
-5.8: 0.63 0.09 0.10 0.00 0.00 0.30 0.00
-5.6: 0.40 0.06 0.08 0.00 0.00 0.16 0.00
-5.4: 0.10 0.02 0.02 0.00 0.00 0.04 0.00
-3.2: 0.03 0.02 0.00 0.01 0.00 0.00 0.00
-3.0: 0.37 0.19 0.00 0.07 0.00 0.01 0.00
-2.8: 1.08 0.56 0.00 0.19 0.00 0.03 0.01
-2.6: 1.52 0.78 0.00 0.27 0.00 0.07 0.01
-2.4: 0.71 0.36 0.00 0.13 0.00 0.04 0.00
-2.2: 0.04 0.02 0.00 0.01 0.00 0.00 0.00
-1.2: 0.06 0.04 0.00 0.00 0.00 0.00 0.00
-1.0: 0.79 0.49 0.00 0.00 0.03 0.02 0.01
-0.8: 1.67 1.06 0.00 0.00 0.07 0.04 0.01
-0.6: 1.86 1.21 0.00 0.00 0.08 0.05 0.02
-0.4: 2.39 1.61 0.00 0.00 0.07 0.07 0.02
-0.2: 2.28 1.57 0.00 0.00 0.03 0.06 0.01
0.0: 0.91 0.63 0.00 0.00 0.00 0.02 0.00
0.2: 0.04 0.02 0.00 0.00 0.00 0.00 0.00
3.6: 0.01 0.00 0.00 0.00 0.00 0.00 0.00
3.8: 0.03 0.01 0.00 0.00 0.00 0.00 0.00
4.0: 0.07 0.02 0.01 0.00 0.00 0.00 0.00
4.2: 0.07 0.02 0.01 0.00 0.00 0.00 0.00
4.4: 0.19 0.06 0.02 0.00 0.00 0.01 0.00
4.6: 0.47 0.16 0.06 0.00 0.00 0.01 0.02
4.8: 0.38 0.13 0.05 0.00 0.00 0.01 0.02
5.0: 0.03 0.01 0.00 0.00 0.00 0.00 0.00
5.6: 0.11 0.01 0.00 0.00 0.00 0.00 0.02
5.8: 0.32 0.03 0.00 0.01 0.00 0.01 0.06
6.0: 0.51 0.04 0.00 0.01 0.01 0.01 0.12
6.2: 0.58 0.05 0.00 0.01 0.01 0.01 0.13
6.4: 0.64 0.05 0.00 0.01 0.01 0.01 0.15
6.6: 0.67 0.06 0.01 0.02 0.01 0.01 0.16
6.8: 0.72 0.06 0.01 0.02 0.01 0.02 0.17
7.0: 0.74 0.06 0.01 0.02 0.01 0.02 0.17
7.2: 0.76 0.06 0.01 0.03 0.01 0.02 0.18
7.4: 0.73 0.06 0.01 0.03 0.01 0.02 0.18
7.6: 0.71 0.06 0.01 0.03 0.01 0.02 0.17
7.8: 0.71 0.07 0.01 0.03 0.01 0.02 0.18
8.0: 0.59 0.06 0.01 0.03 0.01 0.02 0.15
8.2: 0.55 0.05 0.01 0.02 0.01 0.02 0.14
8.4: 0.51 0.05 0.01 0.02 0.01 0.01 0.13

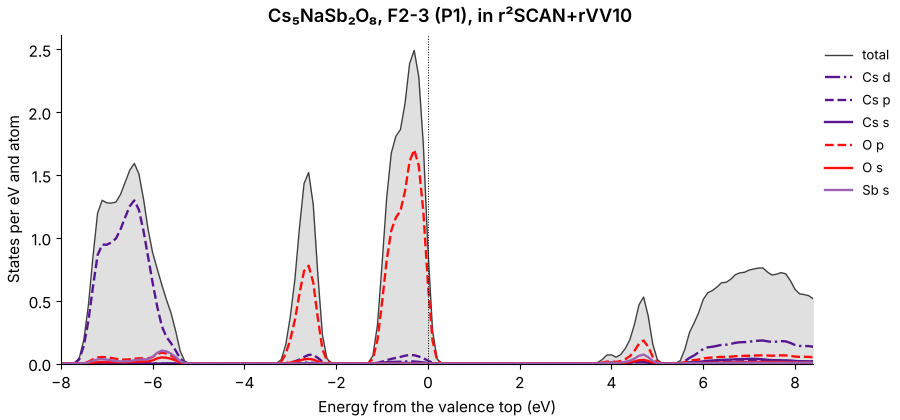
Density of states of F2-3, smeared by 0.1 eV. The gap on the k-mesh is 3.54 eV. The valence top has most weight on O p, and the conduction bottom on O p. No bands along a path were calculated for this cell of 64 atoms.

F2-5, an ordered state, assigned to no polymorph, has 64 atoms in the cell that was calculated.
Its relaxation, from the learned potential's structure, with the volume in Å³/atom, the pressure in GPa, the largest force in eV/Å and the energy in meV/atom above the last step's:
22.664 +0.72 0.573 +5.62
22.214 +1.41 0.575 +6.46
22.638 +0.52 0.249 +3.14
22.687 +0.06 0.277 +2.13
22.683 -0.28 0.466 +1.69
22.639 -0.23 0.366 +1.63
22.664 -0.10 0.155 +1.35
22.650 -0.07 0.365 +1.25
22.630 -0.10 0.224 +1.06
22.630 -0.11 0.148 +0.98
22.650 -0.07 0.174 +0.83
22.651 -0.09 0.235 +0.81
22.640 -0.04 0.190 +0.77
22.637 -0.10 0.323 +0.68
22.659 +0.05 0.313 +0.68
22.682 -0.10 0.376 +0.94
22.656 -0.09 0.185 +0.57
22.662 -0.03 0.225 +0.52
22.672 -0.13 0.294 +0.53
22.680 -0.02 0.151 +0.45
22.683 -0.04 0.291 +0.39
22.692 -0.01 0.146 +0.37
22.738 +0.02 0.130 +0.38
22.785 -0.03 0.149 +0.38
22.802 -0.24 0.155 +0.36
22.754 -0.13 0.090 +0.28
22.701 -0.04 0.201 +0.24
22.678 -0.08 0.142 +0.15
22.651 -0.10 0.339 +0.21
22.657 +0.05 0.205 +0.12
22.683 -0.10 0.260 +0.11
22.683 -0.13 0.259 +0.10
22.232 +0.56 0.264 +0.94
22.651 +0.01 0.029 0.00
Relaxed:
P1; a 10.648, b 10.956, c 14.484, α 105.9, β 105.0, γ 106.6
Cs 0.288 0.587 0.364
Cs 0.906 0.696 0.629
Cs 0.250 0.336 0.104
Cs 0.688 0.177 0.879
Cs 0.281 0.054 0.871
Cs 0.145 0.930 0.132
Cs 0.525 0.806 0.885
Cs 0.043 0.820 0.367
Cs 0.937 0.415 0.395
Cs 0.500 0.574 0.621
Cs 0.422 0.195 0.625
Cs 0.727 0.808 0.146
Cs 0.155 0.627 0.890
Cs 0.765 0.555 0.874
Cs 0.647 0.425 0.122
Cs 0.900 0.162 0.135
Cs 0.540 0.325 0.377
Cs 0.460 0.942 0.353
Cs 0.663 0.944 0.614
Cs 0.033 0.123 0.609
Na 0.388 0.682 0.127
Na 0.185 0.477 0.634
Na 0.799 0.068 0.373
Na 0.002 0.274 0.866
Sb 0.902 0.912 0.889
Sb 0.019 0.559 0.120
Sb 0.168 0.191 0.379
Sb 0.286 0.838 0.610
Sb 0.380 0.422 0.870
Sb 0.518 0.063 0.127
Sb 0.668 0.686 0.372
Sb 0.807 0.328 0.629
O 0.208 0.686 0.183
O 0.989 0.447 0.985
O 0.899 0.657 0.113
O 0.511 0.336 0.871
O 0.439 0.563 0.000
O 0.202 0.289 0.840
O 0.747 0.825 0.763
O 0.981 0.458 0.203
O 0.516 0.623 0.246
O 0.440 0.927 0.737
O 0.353 0.876 0.508
O 0.207 0.645 0.570
O 0.150 0.917 0.619
O 0.206 0.292 0.296
O 0.289 0.094 0.388
O 0.197 0.303 0.514
O 0.589 0.094 0.026
O 0.414 0.873 0.087
O 0.404 0.165 0.142
O 0.036 0.832 0.879
O 0.981 0.105 0.930
O 0.835 0.874 0.991
O 0.370 0.500 0.769
O 0.669 0.124 0.254
O 0.979 0.064 0.316
O 0.817 0.251 0.731
O 0.986 0.460 0.659
O 0.748 0.186 0.500
O 0.677 0.415 0.627
O 0.784 0.586 0.357
O 0.599 0.655 0.474
O 0.770 0.876 0.411
Cs has 4 to 8 O at 2.84–3.76 Å (uncounted ones from 3.42); Na has 4 O at 2.22–2.28 Å; Sb has 4 O at 1.88–1.89 Å.
By those neighbours, the Cs polyhedra share corners, edges and faces with one another and form a three-dimensional network; no two Na share an anion; no two Sb share an anion. All the bonds between cations and anions together form a three-dimensional network.

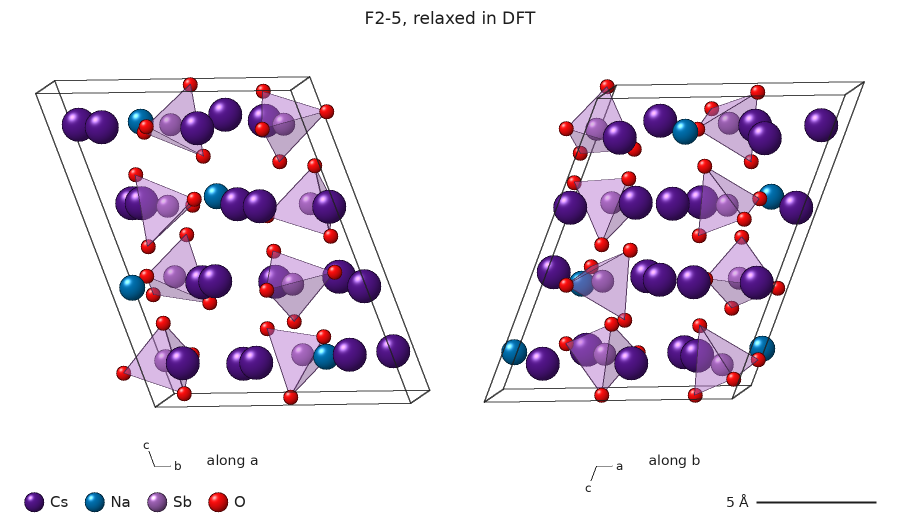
F2-5, relaxed in DFT, seen along a (left) and along b (right), with its conventional cell outlined. Polyhedra are drawn round Sb, and the bonds of Cs and Na are left out.

Volume 22.65 Å³/atom. Energy +6.2 meV/atom above DFT's lowest, where the learned potential had +9.6 above its own lowest of these.
On the final k-mesh, 3×3×2, the largest force is 0.026 eV/Å.
The gap is 3.54 eV, and direct to within 0.005 eV.
The valence top lies at k = (0.333, 0.000, 0.000) in the calculated cell's axes, and is 92% O p and 4% Cs p. Its inverse masses along x, y and z are 0.00, 0.22 and 0.07 per electron mass.
The conduction bottom lies at k = (0.000, 0.000, 0.000) in the calculated cell's axes, and is 33% O p, 27% Cs s, 15% Sb s, 14% O s and 8% Sb f. Its inverse masses along x, y and z are 2.19, 2.23 and 2.17 per electron mass.
The relaxation and the bands in r²SCAN+rVV10 took 5279 s on 60 CPU cores (AMD EPYC), not counting earlier runs of it.
In our DFT code, on that code's own k-mesh, r²SCAN without rVV10 gives a gap of 3.61 eV and the hybrid with 34.3% exact exchange 6.55 eV. That share is 1/ε∞, with ε∞ = 2.92 from r²SCAN's linear response for F1-4, since this one's own ε∞ wasn't calculated. Adding the shift gives 6.49 eV.
The density of states per eV and atom, smeared by 0.1 eV, against the energy in eV from the valence top. An orbital's share counts only what lies in the atoms' spheres. Energies with no states are left out. Columns: total, O s, O p, Sb s, Sb p, Sb d, Cs p, Cs d.
-7.6: 0.01 0.00 0.00 0.00 0.00 0.00 0.01 0.00
-7.4: 0.46 0.00 0.02 0.01 0.00 0.00 0.34 0.00
-7.2: 1.28 0.01 0.05 0.04 0.00 0.00 0.92 0.00
-7.0: 1.41 0.01 0.05 0.03 0.00 0.00 1.05 0.00
-6.8: 1.10 0.01 0.03 0.01 0.00 0.00 0.86 0.00
-6.6: 1.50 0.01 0.03 0.02 0.00 0.00 1.22 0.00
-6.4: 1.62 0.01 0.03 0.02 0.00 0.00 1.33 0.00
-6.2: 1.30 0.02 0.04 0.03 0.00 0.00 1.05 0.00
-6.0: 0.88 0.03 0.05 0.06 0.00 0.00 0.64 0.00
-5.8: 0.69 0.06 0.11 0.13 0.00 0.00 0.29 0.00
-5.6: 0.35 0.03 0.06 0.07 0.00 0.00 0.13 0.00
-5.4: 0.01 0.00 0.00 0.00 0.00 0.00 0.00 0.00
-3.2: 0.04 0.00 0.02 0.00 0.01 0.00 0.00 0.00
-3.0: 0.39 0.01 0.20 0.00 0.07 0.00 0.01 0.00
-2.8: 1.19 0.03 0.61 0.00 0.21 0.00 0.03 0.01
-2.6: 1.55 0.04 0.80 0.00 0.28 0.00 0.07 0.01
-2.4: 0.58 0.01 0.29 0.00 0.10 0.00 0.04 0.00
-2.2: 0.02 0.00 0.01 0.00 0.00 0.00 0.00 0.00
-1.2: 0.05 0.00 0.03 0.00 0.00 0.00 0.00 0.00
-1.0: 0.84 0.00 0.52 0.00 0.00 0.03 0.02 0.01
-0.8: 1.73 0.00 1.09 0.00 0.00 0.07 0.04 0.01
-0.6: 1.88 0.00 1.23 0.00 0.00 0.08 0.06 0.02
-0.4: 2.41 0.00 1.63 0.00 0.00 0.07 0.07 0.02
-0.2: 2.25 0.00 1.56 0.00 0.00 0.02 0.05 0.01
0.0: 0.80 0.00 0.56 0.00 0.00 0.00 0.02 0.00
0.2: 0.03 0.00 0.02 0.00 0.00 0.00 0.00 0.00
3.6: 0.01 0.00 0.00 0.00 0.00 0.00 0.00 0.00
3.8: 0.03 0.00 0.01 0.00 0.00 0.00 0.00 0.00
4.0: 0.07 0.00 0.02 0.01 0.00 0.00 0.00 0.00
4.2: 0.07 0.00 0.02 0.01 0.00 0.00 0.00 0.00
4.4: 0.19 0.01 0.06 0.02 0.00 0.00 0.01 0.00
4.6: 0.50 0.03 0.17 0.07 0.00 0.00 0.01 0.02
4.8: 0.36 0.02 0.13 0.05 0.00 0.00 0.01 0.01
5.0: 0.02 0.00 0.01 0.00 0.00 0.00 0.00 0.00
5.6: 0.12 0.00 0.01 0.00 0.00 0.00 0.00 0.02
5.8: 0.35 0.00 0.03 0.00 0.01 0.00 0.01 0.08
6.0: 0.51 0.01 0.04 0.00 0.01 0.01 0.01 0.12
6.2: 0.54 0.01 0.04 0.00 0.01 0.01 0.01 0.13
6.4: 0.65 0.01 0.06 0.00 0.01 0.01 0.01 0.15
6.6: 0.68 0.01 0.06 0.01 0.02 0.01 0.02 0.15
6.8: 0.68 0.01 0.06 0.01 0.02 0.01 0.02 0.15
7.0: 0.75 0.01 0.06 0.01 0.02 0.01 0.02 0.18
7.2: 0.80 0.01 0.07 0.01 0.03 0.01 0.02 0.19
7.4: 0.76 0.01 0.07 0.01 0.03 0.01 0.02 0.19
7.6: 0.68 0.01 0.06 0.01 0.03 0.01 0.02 0.17
7.8: 0.67 0.01 0.06 0.01 0.03 0.01 0.02 0.16
8.0: 0.60 0.01 0.06 0.01 0.03 0.01 0.02 0.15
8.2: 0.58 0.01 0.06 0.01 0.03 0.01 0.02 0.15
8.4: 0.54 0.01 0.05 0.01 0.02 0.01 0.02 0.14

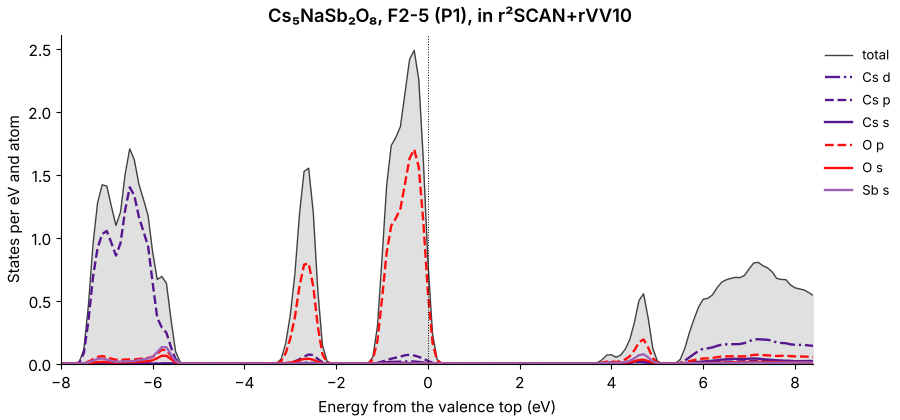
Density of states of F2-5, smeared by 0.1 eV. The gap on the k-mesh is 3.54 eV. The valence top has most weight on O p, and the conduction bottom on O p. No bands along a path were calculated for this cell of 64 atoms.

S1175, an ordered state, has 32 atoms in the cell that was calculated.
Relaxed:
P-421c; a 6.439, b 6.439, c 18.493, α 90.0, β 90.0, γ 90.0
Cs 4d 0.500 0.000 0.104
Cs 2a 0.500 0.500 0.500
Cs 4c 0.000 0.000 0.729
Na 2b 0.500 0.500 0.000
Sb 4d 0.500 0.000 0.890
O 8e 0.289 0.129 0.835
O 8e 0.791 0.625 0.053
Cs has 4 or 6 O at 2.82–3.30 Å; Na has 4 O at 2.26 Å; Sb has 4 O at 1.89 Å.
By those neighbours, the Cs polyhedra share corners and edges with one another and form a three-dimensional network; no two Na share an anion; no two Sb share an anion. All the bonds between cations and anions together form a three-dimensional network.
Volume 23.96 Å³/atom. Energy +45.0 meV/atom above DFT's lowest, where the learned potential had +39.2 above its own lowest of these.
On the final k-mesh, 4×4×2, the largest force is 0.031 eV/Å.
The gap is 3.36 eV, and direct.
The valence top lies at Γ, and is 91% O p and 6% Cs p, 2-fold degenerate or nearly so. Its inverse masses along x, y and z, as a mean over those bands, are 0.35, 0.35 and 0.14 per electron mass.
The conduction bottom lies at Γ, and is 32% O p, 30% Cs s, 14% Sb s, 14% O s and 8% Sb f. Its inverse masses along x, y and z are 2.15, 2.15 and 2.23 per electron mass.
The relaxation and the bands in r²SCAN+rVV10 took 32.65 CPU core-hours.
In our DFT code, on that code's own k-mesh, r²SCAN without rVV10 gives a gap of 3.44 eV and the hybrid with 34.3% exact exchange 6.34 eV. That share is 1/ε∞, with ε∞ = 2.92 from r²SCAN's linear response for F1-4, since this one's own ε∞ wasn't calculated. Adding the shift gives 6.26 eV.

S145, an ordered state, has 64 atoms in the cell that was calculated.
Relaxed:
P-1; a 8.747, b 9.036, c 18.811, α 77.4, β 89.8, γ 89.8
Cs 2i 0.769 0.884 0.235
Cs 2i 0.771 0.111 0.773
Cs 2i 0.728 0.615 0.774
Cs 2i 0.732 0.387 0.237
Cs 2i 0.510 0.172 0.089
Cs 2i 0.063 0.079 0.367
Cs 2i 0.996 0.328 0.911
Cs 2i 0.761 0.267 0.479
Cs 2i 0.737 0.766 0.480
Cs 2i 0.564 0.419 0.634
Na 2i 0.809 0.988 0.999
Na 2i 0.691 0.507 0.002
Sb 2i 0.502 0.285 0.887
Sb 2i 0.480 0.923 0.649
Sb 2i 0.998 0.214 0.113
Sb 2i 0.018 0.424 0.649
O 2i 0.682 0.818 0.082
O 2i 0.826 0.338 0.082
O 2i 0.733 0.062 0.372
O 2i 0.670 0.162 0.924
O 2i 0.509 0.467 0.921
O 2i 0.923 0.607 0.602
O 2i 0.004 0.166 0.215
O 2i 0.579 0.103 0.602
O 2i 0.494 0.105 0.249
O 2i 0.443 0.251 0.379
O 2i 0.510 0.335 0.785
O 2i 0.990 0.395 0.751
O 2i 0.937 0.252 0.620
O 2i 0.178 0.318 0.076
O 2i 0.011 0.968 0.921
O 2i 0.231 0.433 0.629
Cs has 4 to 9 O at 2.82–3.75 Å (uncounted ones from 3.52); Na has 4 O at 2.23–2.32 Å; Sb has 4 O at 1.88–1.90 Å.
By those neighbours, the Cs polyhedra share corners, edges and faces with one another and form a three-dimensional network; the Na polyhedra share edges with one another and form isolated groups; no two Sb share an anion. All the bonds between cations and anions together form a three-dimensional network.
Volume 22.67 Å³/atom. Energy +13.6 meV/atom above DFT's lowest, where the learned potential had +12.4 above its own lowest of these.
On the final k-mesh, 3×3×2, the largest force is 0.040 eV/Å.
The gap is 3.41 eV, and direct to within 0.005 eV.
The valence top lies at k = (0.000, 0.000, 0.500) in the calculated cell's axes, and is 92% O p and 4% Cs p. Its inverse masses along x, y and z are -0.08, 0.43 and 0.01 per electron mass.
The conduction bottom lies at k = (0.000, 0.000, 0.000) in the calculated cell's axes, and is 30% Cs s, 29% O p, 15% Sb s, 13% O s and 7% Sb f. Its inverse masses along x, y and z are 2.11, 2.16 and 2.36 per electron mass.
The relaxation and the bands in r²SCAN+rVV10 took 213.63 CPU core-hours.
In our DFT code, on that code's own k-mesh, r²SCAN without rVV10 gives a gap of 3.49 eV and the hybrid with 34.3% exact exchange 6.42 eV. That share is 1/ε∞, with ε∞ = 2.92 from r²SCAN's linear response for F1-4, since this one's own ε∞ wasn't calculated. Adding the shift gives 6.34 eV.

S285, an ordered state, has 64 atoms in the cell that was calculated.
Relaxed:
P1; a 8.716, b 8.780, c 19.571, α 89.5, β 77.2, γ 87.2
Cs 0.057 0.993 0.001
Cs 0.427 0.985 0.255
Cs 0.927 0.003 0.262
Cs 0.949 0.244 0.605
Cs 0.174 0.002 0.740
Cs 0.069 0.774 0.404
Cs 0.178 0.290 0.146
Cs 0.806 0.806 0.868
Cs 0.527 0.991 0.041
Cs 0.268 0.505 0.514
Cs 0.543 0.497 0.003
Cs 0.889 0.483 0.292
Cs 0.408 0.485 0.271
Cs 0.150 0.507 0.760
Cs 0.509 0.760 0.617
Cs 0.678 0.489 0.739
Cs 0.575 0.197 0.401
Cs 0.786 0.702 0.146
Cs 0.430 0.182 0.857
Cs 0.064 0.493 0.969
Na 0.300 0.989 0.513
Na 0.752 0.987 0.509
Na 0.693 0.992 0.725
Na 0.776 0.525 0.504
Sb 0.076 0.238 0.402
Sb 0.238 0.745 0.148
Sb 0.961 0.774 0.626
Sb 0.866 0.246 0.864
Sb 0.586 0.731 0.394
Sb 0.715 0.237 0.145
Sb 0.467 0.243 0.620
Sb 0.368 0.740 0.861
O 0.174 0.821 0.593
O 0.822 0.935 0.609
O 0.910 0.103 0.420
O 0.439 0.836 0.933
O 0.220 0.191 0.459
O 0.998 0.440 0.425
O 0.198 0.955 0.132
O 0.506 0.082 0.554
O 0.918 0.759 0.725
O 0.457 0.708 0.138
O 0.838 0.170 0.777
O 0.724 0.150 0.936
O 0.079 0.211 0.871
O 0.169 0.230 0.305
O 0.141 0.705 0.243
O 0.777 0.030 0.125
O 0.582 0.414 0.584
O 0.250 0.296 0.640
O 0.559 0.519 0.397
O 0.829 0.461 0.868
O 0.711 0.766 0.459
O 0.391 0.842 0.416
O 0.512 0.280 0.128
O 0.915 0.591 0.587
O 0.521 0.183 0.705
O 0.866 0.370 0.096
O 0.485 0.813 0.774
O 0.149 0.783 0.870
O 0.395 0.525 0.865
O 0.685 0.780 0.301
O 0.694 0.260 0.243
O 0.157 0.620 0.088
Cs has 5 to 9 O at 2.79–3.63 Å (uncounted ones from 3.55); Na has 4 O at 2.22–2.48 Å; Sb has 4 O at 1.88–1.90 Å.
By those neighbours, the Cs polyhedra share corners, edges and faces with one another and form a three-dimensional network; the Na polyhedra share corners with one another and form isolated groups; no two Sb share an anion. All the bonds between cations and anions together form a three-dimensional network.
Volume 22.79 Å³/atom. Energy +17.7 meV/atom above DFT's lowest, where the learned potential had +15.7 above its own lowest of these.
On the final k-mesh, 3×3×2, the largest force is 0.010 eV/Å.
The gap is 3.39 eV, and direct to within 0.005 eV.
The valence top lies at k = (0.000, 0.000, 0.500) in the calculated cell's axes, and is 91% O p and 6% Cs p. Its inverse masses along x, y and z are 0.41, 0.44 and 0.01 per electron mass.
The conduction bottom lies at k = (0.000, 0.000, 0.000) in the calculated cell's axes, and is 32% Cs s, 28% O p, 14% Sb s, 12% O s and 7% Sb f. Its inverse masses along x, y and z are 2.15, 2.15 and 2.21 per electron mass.
The relaxation and the bands in r²SCAN+rVV10 took 3174 s on 60 CPU cores (Intel(R) Xeon(R) Processor), not counting earlier runs of it.
In our DFT code, on that code's own k-mesh, r²SCAN without rVV10 gives a gap of 3.48 eV and the hybrid with 34.3% exact exchange 6.37 eV. That share is 1/ε∞, with ε∞ = 2.92 from r²SCAN's linear response for F1-4, since this one's own ε∞ wasn't calculated. Adding the shift gives 6.28 eV.

S548, an ordered state, has 64 atoms in the cell that was calculated.
Relaxed:
P1; a 8.677, b 9.145, c 18.642, α 76.3, β 89.7, γ 89.5
Cs 0.752 0.500 0.997
Cs 0.247 0.870 0.257
Cs 0.241 0.129 0.737
Cs 0.252 0.627 0.747
Cs 0.258 0.369 0.260
Cs 0.053 0.675 0.107
Cs 0.548 0.543 0.384
Cs 0.447 0.825 0.894
Cs 0.950 0.922 0.618
Cs 0.251 0.246 0.506
Cs 0.747 0.998 0.005
Cs 0.747 0.376 0.240
Cs 0.744 0.622 0.766
Cs 0.752 0.123 0.758
Cs 0.754 0.875 0.240
Cs 0.447 0.196 0.108
Cs 0.954 0.075 0.381
Cs 0.052 0.300 0.893
Cs 0.548 0.454 0.621
Cs 0.250 0.751 0.496
Na 0.261 0.500 0.993
Na 0.751 0.245 0.508
Na 0.750 0.753 0.493
Na 0.238 0.998 0.009
Sb 0.994 0.815 0.875
Sb 0.496 0.941 0.630
Sb 0.505 0.683 0.127
Sb 0.004 0.570 0.371
Sb 0.506 0.317 0.876
Sb 0.003 0.431 0.629
Sb 0.993 0.180 0.125
Sb 0.498 0.053 0.372
O 0.060 0.004 0.098
O 0.420 0.875 0.087
O 0.093 0.960 0.914
O 0.885 0.397 0.411
O 0.403 0.149 0.933
O 0.080 0.623 0.914
O 0.889 0.607 0.587
O 0.407 0.538 0.087
O 0.482 0.634 0.231
O 0.217 0.457 0.610
O 0.989 0.609 0.267
O 0.216 0.538 0.393
O 0.285 0.065 0.392
O 0.017 0.863 0.771
O 0.511 0.887 0.735
O 0.570 0.141 0.598
O 0.720 0.685 0.109
O 0.099 0.348 0.070
O 0.441 0.494 0.904
O 0.568 0.852 0.404
O 0.780 0.812 0.893
O 0.721 0.294 0.889
O 0.611 0.800 0.593
O 0.779 0.205 0.111
O 0.026 0.153 0.228
O 0.283 0.935 0.609
O 0.516 0.109 0.267
O 0.614 0.191 0.410
O 0.933 0.744 0.400
O 0.469 0.345 0.774
O 0.981 0.392 0.733
O 0.933 0.258 0.600
Cs has 5 to 9 O at 2.83–3.67 Å (uncounted ones from 3.47); Na has 4 O at 2.24–2.36 Å; Sb has 4 O at 1.88–1.90 Å.
By those neighbours, the Cs polyhedra share corners, edges and faces with one another and form a three-dimensional network; no two Na share an anion; no two Sb share an anion. All the bonds between cations and anions together form a three-dimensional network.
Volume 22.45 Å³/atom. Energy +20.6 meV/atom above DFT's lowest, where the learned potential had +20.4 above its own lowest of these.
On the final k-mesh, 3×3×2, the largest force is 0.031 eV/Å.
The gap is 3.37 eV, and direct to within 0.005 eV.
The valence top lies at k = (0.000, 0.000, 0.500) in the calculated cell's axes, and is 94% O p. Its inverse masses along x, y and z are 0.19, 0.28 and 0.02 per electron mass.
The conduction bottom lies at k = (0.000, 0.000, 0.000) in the calculated cell's axes, and is 32% O p, 28% Cs s, 15% Sb s, 13% O s and 7% Sb f. Its inverse masses along x, y and z are 2.23, 2.17 and 2.29 per electron mass.
The relaxation and the bands in r²SCAN+rVV10 took 138.58 CPU core-hours.
In our DFT code, on that code's own k-mesh, r²SCAN without rVV10 gives a gap of 3.44 eV and the hybrid with 34.3% exact exchange 6.40 eV. That share is 1/ε∞, with ε∞ = 2.92 from r²SCAN's linear response for F1-4, since this one's own ε∞ wasn't calculated. Adding the shift gives 6.33 eV.

S683, an ordered state, has 64 atoms in the cell that was calculated.
Relaxed:
P1; a 8.916, b 8.953, c 18.702, α 76.8, β 89.2, γ 88.6
Cs 0.751 0.379 0.247
Cs 0.242 0.128 0.752
Cs 0.257 0.616 0.760
Cs 0.767 0.870 0.226
Cs 0.510 0.184 0.097
Cs 0.512 0.607 0.373
Cs 0.007 0.291 0.901
Cs 0.956 0.931 0.626
Cs 0.256 0.739 0.518
Cs 0.717 0.535 0.987
Cs 0.255 0.874 0.248
Cs 0.736 0.625 0.769
Cs 0.754 0.112 0.763
Cs 0.264 0.364 0.245
Cs 0.024 0.686 0.094
Cs 0.997 0.013 0.374
Cs 0.446 0.845 0.906
Cs 0.550 0.433 0.628
Cs 0.756 0.260 0.484
Cs 0.254 0.250 0.500
Na 0.204 0.037 0.012
Na 0.264 0.480 0.993
Na 0.752 0.746 0.502
Na 0.771 0.984 0.993
Sb 0.495 0.306 0.883
Sb 0.487 0.928 0.640
Sb 0.002 0.189 0.118
Sb 0.007 0.549 0.362
Sb 0.997 0.810 0.882
Sb 0.013 0.435 0.640
Sb 0.482 0.706 0.116
Sb 0.512 0.076 0.364
O 0.337 0.866 0.093
O 0.950 0.026 0.074
O 0.676 0.222 0.929
O 0.190 0.609 0.394
O 0.110 0.951 0.917
O 0.337 0.172 0.915
O 0.941 0.263 0.610
O 0.185 0.258 0.071
O 0.500 0.642 0.219
O 0.923 0.624 0.591
O 0.001 0.625 0.258
O 0.836 0.622 0.405
O 0.676 0.964 0.415
O 0.516 0.340 0.780
O 0.977 0.403 0.742
O 0.578 0.772 0.600
O 0.854 0.345 0.104
O 0.419 0.539 0.079
O 0.060 0.607 0.927
O 0.505 0.280 0.377
O 0.448 0.499 0.903
O 0.792 0.844 0.902
O 0.279 0.947 0.620
O 0.668 0.782 0.077
O 0.021 0.121 0.220
O 0.577 0.120 0.609
O 0.535 0.092 0.261
O 0.325 0.986 0.392
O 0.008 0.332 0.378
O 0.015 0.845 0.779
O 0.504 0.872 0.744
O 0.224 0.440 0.626
Cs has 4 to 9 O at 2.73–3.78 Å (uncounted ones from 3.53); Na has 4 or 5 O at 2.22–2.53 Å; Sb has 4 O at 1.87–1.90 Å.
By those neighbours, the Cs polyhedra share corners, edges and faces with one another and form a three-dimensional network; the Na polyhedra share corners with one another and form isolated groups; no two Sb share an anion. All the bonds between cations and anions together form a three-dimensional network.
Volume 22.70 Å³/atom. Energy +24.9 meV/atom above DFT's lowest, where the learned potential had +23.0 above its own lowest of these.
On the final k-mesh, 3×3×2, the largest force is 0.038 eV/Å.
The gap is 3.37 eV, and direct to within 0.005 eV.
The valence top lies at k = (0.000, 0.000, 0.500) in the calculated cell's axes, and is 91% O p and 6% Cs p. Its inverse masses along x, y and z are 0.26, 0.41 and 0.01 per electron mass.
The conduction bottom lies at k = (0.000, 0.000, 0.000) in the calculated cell's axes, and is 30% O p, 29% Cs s, 15% Sb s, 13% O s and 7% Sb f. Its inverse masses along x, y and z are 2.15, 2.15 and 2.38 per electron mass.
The relaxation and the bands in r²SCAN+rVV10 took 134.07 CPU core-hours.
In our DFT code, on that code's own k-mesh, r²SCAN without rVV10 gives a gap of 3.44 eV and the hybrid with 34.3% exact exchange 6.38 eV. That share is 1/ε∞, with ε∞ = 2.92 from r²SCAN's linear response for F1-4, since this one's own ε∞ wasn't calculated. Adding the shift gives 6.30 eV.

S99, an ordered state, has 64 atoms in the cell that was calculated.
Relaxed:
P-1; a 8.856, b 8.856, c 18.937, α 102.8, β 90.6, γ 90.6
Cs 2i 0.761 0.605 0.233
Cs 2i 0.773 0.369 0.783
Cs 2i 0.738 0.895 0.767
Cs 2i 0.737 0.129 0.235
Cs 2i 0.474 0.322 0.091
Cs 2i 0.052 0.462 0.364
Cs 2i 0.034 0.173 0.913
Cs 2i 0.530 0.120 0.637
Cs 2i 0.275 0.274 0.500
Cs 2i 0.761 0.225 0.473
Na 2i 0.803 0.453 0.010
Na 2i 0.698 0.048 0.991
Sb 2i 0.488 0.206 0.890
Sb 2i 0.009 0.067 0.650
Sb 2i 0.011 0.292 0.111
Sb 2i 0.514 0.413 0.354
O 2i 0.653 0.637 0.076
O 2i 0.051 0.471 0.076
O 2i 0.477 0.212 0.369
O 2i 0.685 0.264 0.925
O 2i 0.812 0.233 0.079
O 2i 0.019 0.343 0.213
O 2i 0.603 0.439 0.584
O 2i 0.469 0.409 0.255
O 2i 0.723 0.457 0.369
O 2i 0.797 0.896 0.383
O 2i 0.487 0.162 0.788
O 2i 0.015 0.111 0.753
O 2i 0.864 0.198 0.623
O 2i 0.152 0.135 0.077
O 2i 0.554 0.976 0.078
O 2i 0.954 0.856 0.617
Cs has 5 to 8 O at 2.83–3.61 Å (uncounted ones from 3.58); Na has 5 O at 2.27–2.59 Å; Sb has 4 O at 1.88–1.90 Å.
By those neighbours, the Cs polyhedra share corners, edges and faces with one another and form a three-dimensional network; the Na polyhedra share edges with one another and form chains; no two Sb share an anion. All the bonds between cations and anions together form a three-dimensional network.
Volume 22.63 Å³/atom. Energy +11.8 meV/atom above DFT's lowest, where the learned potential had +11.1 above its own lowest of these.
On the final k-mesh, 3×3×2, the largest force is 0.016 eV/Å.
The gap is 3.36 eV, and direct.
The valence top lies at k = (0.000, 0.000, 0.000) in the calculated cell's axes, and is 91% O p and 6% Cs p. Its inverse masses along x, y and z are 0.44, 0.49 and 0.00 per electron mass.
The conduction bottom lies at k = (0.000, 0.000, 0.000) in the calculated cell's axes, and is 30% Cs s, 29% O p, 14% Sb s, 13% O s and 7% Sb f. Its inverse masses along x, y and z are 2.13, 2.13 and 2.36 per electron mass.
The relaxation and the bands in r²SCAN+rVV10 took 173.53 CPU core-hours.
In our DFT code, on that code's own k-mesh, r²SCAN without rVV10 gives a gap of 3.44 eV and the hybrid with 34.3% exact exchange 6.34 eV. That share is 1/ε∞, with ε∞ = 2.92 from r²SCAN's linear response for F1-4, since this one's own ε∞ wasn't calculated. Adding the shift gives 6.26 eV.
